# Phonon polaritons: KRb4Mg9Au4H27, polymorph F1

The nominal charges in KRb4Mg9Au4H27 are K +1, Rb +1, Mg +2, Au +1 and H -1.

## Ordering F1-1 (P1)

It stands for 59% of the polymorph at 300 K. Its modes are its own, so what follows isn't averaged with other orderings.

The modes are from r²SCAN+rVV10, and the response to a field from r²SCAN, in our DFT code.

Light and a polar vibration of the same frequency mix into a phonon polariton. Its wave vector is k = 2πν√ε(ν), where ε(ν) is ε∞ plus each mode's S/(ν₀² − ν²). The strengths S follow from the Born charges and the modes, and are printed in the log of the infrared spectrum.

With ε∞ of 3.578, 3.496 and 3.339 along x, y and z, and without damping, these give the following. A dash marks a negative permittivity, at which no wave travels. Only the diagonal is used, which is approximate in a crystal of this low symmetry.

| cm⁻¹ | ε xx | ε yy | ε zz | k/2π along x, y, z's fields (cm⁻¹) |
| --- | --- | --- | --- | --- |
| 35.4 | 3.17 | 8.45 | 6.19 | 63 103 88 |
| 70.4 | 12.30 | 7.06 | 6.93 | 247 187 185 |
| 105.4 | 5.56 | 7.22 | 6.14 | 248 283 261 |
| 140.4 | -8.45 | -9.92 | -8.50 | – – – |
| 175.4 | 5.20 | 3.75 | 5.81 | 400 340 423 |
| 210.4 | 5.50 | 4.27 | -5.26 | 493 435 – |
| 245.4 | 5.76 | 4.88 | -8.85 | 589 542 – |
| 280.4 | 6.04 | 5.19 | 5.66 | 689 639 667 |
| 315.4 | -0.41 | 4.89 | 6.61 | – 697 811 |
| 350.4 | 6.17 | 5.49 | 7.41 | 870 821 954 |
| 385.4 | 5.54 | 5.49 | 7.15 | 907 903 1031 |
| 420.4 | 6.64 | 6.16 | 9.45 | 1083 1044 1292 |
| 455.4 | 6.00 | 5.98 | 13.78 | 1116 1114 1690 |
| 490.4 | 7.30 | 8.15 | 45.15 | 1325 1400 3295 |
| 525.4 | 7.22 | 7.20 | 22.48 | 1411 1410 2491 |
| 560.4 | 6.66 | 7.27 | 5.34 | 1446 1511 1295 |
| 595.4 | 7.17 | 7.83 | -2.99 | 1595 1666 – |
| 630.4 | 8.54 | 8.98 | 5.43 | 1842 1890 1469 |
| 665.4 | 5.33 | 1.71 | -5.97 | 1536 871 – |
| 700.4 | 9.57 | -0.64 | -2.32 | 2167 – – |
| 735.4 | 14.06 | 13.37 | 8.89 | 2757 2689 2193 |
| 770.4 | 51.41 | 0.01 | 2.19 | 5524 64 1141 |
| 805.4 | 1.91 | 2.74 | 4.15 | 1114 1332 1642 |
| 840.4 | 1.04 | 4.18 | 9.20 | 859 1719 2549 |
| 875.4 | 3.08 | 3.75 | -37.11 | 1535 1694 – |
| 910.4 | 16.19 | 6.01 | -6.62 | 3663 2232 – |
| 945.4 | 12.18 | 5.95 | -2.58 | 3300 2306 – |
| 980.4 | -3.83 | 24.10 | -0.01 | – 4812 – |
| 1015.4 | 5.61 | -42.87 | 0.90 | 2404 – 962 |
| 1050.4 | 10.26 | -2.92 | 1.94 | 3364 – 1464 |
| 1085.4 | -12.85 | 0.95 | 3.27 | – 1058 1963 |
| 1120.4 | -4.96 | -3.67 | -0.20 | – – – |
| 1155.4 | -0.36 | 0.61 | -14.22 | – 904 – |
| 1190.4 | 0.98 | 1.45 | 0.64 | 1179 1435 955 |
| 1225.4 | 1.20 | 1.61 | 1.02 | 1341 1554 1239 |
| 1260.4 | 1.66 | 2.24 | 2.10 | 1622 1887 1825 |
| 1295.4 | 1.96 | 2.51 | 1.47 | 1815 2053 1569 |
| 1330.4 | 0.34 | 3.12 | -0.52 | 773 2350 – |
| 1365.4 | 2.10 | -1.58 | 0.10 | 1977 – 424 |
| 1400.4 | 2.22 | -12.09 | 0.44 | 2086 – 931 |
| 1435.4 | 2.53 | 2.07 | 2.14 | 2285 2064 2101 |
| 1470.4 | 2.67 | 2.39 | 2.31 | 2402 2276 2235 |
| 1505.4 | 2.80 | 2.57 | 2.44 | 2520 2414 2349 |
| 1540.4 | 2.96 | 2.70 | 2.54 | 2649 2531 2455 |
| 1575.4 | 3.18 | 2.81 | 2.63 | 2810 2641 2556 |
| 1610.4 | 3.72 | 2.92 | 2.72 | 3107 2751 2658 |
| 1645.4 | -47.71 | 2.09 | 2.81 | – 2376 2756 |
| 1680.4 | 1.95 | 3.09 | 2.93 | 2344 2956 2877 |
| 1715.4 | 2.45 | 3.26 | 3.09 | 2683 3096 3015 |
| 1750.4 | 2.64 | 3.55 | 3.39 | 2846 3298 3222 |
| 1785.4 | 2.78 | 4.80 | 4.69 | 2976 3912 3868 |
| 1820.4 | 2.80 | -0.92 | -2.22 | 3046 – – |
| 1855.4 | 2.89 | 2.27 | 2.00 | 3154 2796 2627 |
| 1890.4 | 2.99 | 2.61 | 2.37 | 3269 3053 2913 |
| 1925.4 | 2.90 | 2.76 | 2.54 | 3279 3197 3066 |
| 1960.4 | 2.98 | 2.85 | 2.63 | 3383 3308 3180 |
| 1995.4 | 3.02 | 2.91 | 2.70 | 3467 3404 3278 |
| 2030.4 | 3.05 | 2.96 | 2.75 | 3547 3492 3367 |
| 2065.4 | 3.08 | 3.00 | 2.79 | 3627 3577 3452 |
| 2100.4 | 3.13 | 3.03 | 2.82 | 3715 3656 3526 |
| 2135.4 | 3.12 | 3.05 | 2.85 | 3772 3730 3605 |
| 2170.4 | 3.14 | 3.08 | 2.88 | 3848 3807 3681 |
| 2205.4 | 3.16 | 3.10 | 2.90 | 3922 3883 3756 |
| 2240.4 | 3.18 | 3.12 | 2.92 | 3995 3957 3829 |
| 2275.4 | 3.20 | 3.14 | 2.94 | 4068 4030 3901 |
| 2310.4 | 3.21 | 3.15 | 2.96 | 4140 4102 3973 |
| 2345.4 | 3.23 | 3.17 | 2.97 | 4212 4174 4044 |
| 2380.4 | 3.24 | 3.18 | 2.99 | 4284 4245 4114 |
| 2415.4 | 3.25 | 3.19 | 3.00 | 4355 4316 4184 |
| 2450.4 | 3.26 | 3.21 | 3.01 | 4426 4387 4253 |
| 2485.4 | 3.27 | 3.22 | 3.02 | 4496 4457 4323 |
| 2520.4 | 3.28 | 3.23 | 3.04 | 4567 4527 4391 |
| 2555.4 | 3.29 | 3.24 | 3.05 | 4637 4597 4460 |
| 2590.4 | 3.30 | 3.24 | 3.06 | 4707 4666 4528 |
| 2625.4 | 3.31 | 3.25 | 3.07 | 4777 4735 4597 |

Where some of the whole tensor's principal values are negative and others positive the crystal is hyperbolic, and guides light on cones. These are the ranges over which the number of negative values stays the same, leaving out those narrower than 3 cm⁻¹:

| From (cm⁻¹) | To (cm⁻¹) | Signs |
| --- | --- | --- |
| 243 | 249 | one principal value negative |
| 470 | 473 | one principal value negative |
| 494 | 508 | one principal value negative |
| 535 | 541 | one principal value negative |
| 548 | 551 | one principal value negative |
| 588 | 598 | one principal value negative |
| 603 | 607 | one principal value negative |
| 664 | 667 | one principal value negative |
| 685 | 714 | one principal value negative |
| 744 | 755 | one principal value negative |
| 756 | 775 | one principal value negative |
| 776 | 785 | two negative |
| 788 | 795 | two negative |
| 796 | 800 | one principal value negative |
| 826 | 839 | one principal value negative |
| 852 | 865 | one principal value negative |
| 872 | 887 | one principal value negative |
| 897 | 900 | one principal value negative |
| 902 | 911 | one principal value negative |
| 912 | 916 | one principal value negative |
| 916 | 928 | two negative |
| 940 | 949 | one principal value negative |
| 950 | 961 | two negative |
| 962 | 967 | one principal value negative |
| 969 | 975 | one principal value negative |
| 976 | 979 | two negative |
| 979 | 982 | one principal value negative |
| 983 | 987 | two negative |
| 992 | 999 | one principal value negative |
| 1010 | 1022 | one principal value negative |
| 1023 | 1030 | two negative |
| 1030 | 1059 | one principal value negative |
| 1061 | 1079 | two negative |
| 1080 | 1083 | one principal value negative |
| 1084 | 1094 | one principal value negative |
| 1097 | 1105 | two negative |
| 1107 | 1111 | two negative |
| 1118 | 1129 | two negative |
| 1130 | 1137 | one principal value negative |
| 1139 | 1144 | one principal value negative |
| 1154 | 1162 | one principal value negative |
| 1165 | 1184 | one principal value negative |
| 1208 | 1214 | one principal value negative |
| 1283 | 1288 | one principal value negative |
| 1360 | 1372 | one principal value negative |
| 1400 | 1405 | one principal value negative |
| 1645 | 1656 | one principal value negative |
| 1806 | 1813 | one principal value negative |
| 1817 | 1833 | one principal value negative |

A flat face binds a surface polariton near where ε rises through −1, and a small sphere resonates where it rises through −2. Taking each axis as if it were isotropic, and leaving out crossings that lie within 1 cm⁻¹ of a mode with strength along that axis:

| Axis | ε = −1 (cm⁻¹) | ε = −2 (cm⁻¹) |
| --- | --- | --- |
| x | 77, 84, 315, 434, 784, 798, 803, 824, 838, 862, 903, 927, 935, 961, 968, 981, 986, 995, 1030, 1081, 1104, 1127, 1209, 1653 | 76, 315, 784, 798, 802, 824, 836, 861, 902, 926, 935, 959, 981, 986, 992, 1028, 1079, 1099, 1108, 1123, 1652 |
| y | 48, 119, 604, 665, 700, 752, 767, 777, 873, 902, 940, 984, 1057, 1071, 1100, 1109, 1115, 1123, 1167, 1209, 1366, 1403, 1799, 1810, 1820 | 48, 119, 604, 665, 698, 752, 765, 939, 984, 1054, 1065, 1099, 1108, 1121, 1365, 1402, 1810, 1819 |
| z | 98, 248, 473, 507, 512, 529, 539, 550, 577, 597, 606, 666, 703, 754, 758, 789, 886, 899, 929, 959, 969, 978, 984, 1111, 1115, 1158, 1177, 1210, 1286, 1363, 1799, 1810, 1822 | 97, 247, 473, 507, 529, 539, 550, 577, 596, 605, 666, 701, 753, 757, 789, 885, 899, 928, 949, 951, 976, 1110, 1115, 1158, 1174, 1209, 1285, 1363, 1799, 1809, 1821 |

With a break of under 0.5 cm⁻¹ taken as none, the widest band in which ε is under −1 is 1084.2–1103.8 cm⁻¹ along x, 1010.3–1056.5 cm⁻¹ along y and 932.4–959.4 cm⁻¹ along z. Such a band can end within 1 cm⁻¹ of a mode, and so at a crossing that the table leaves out.

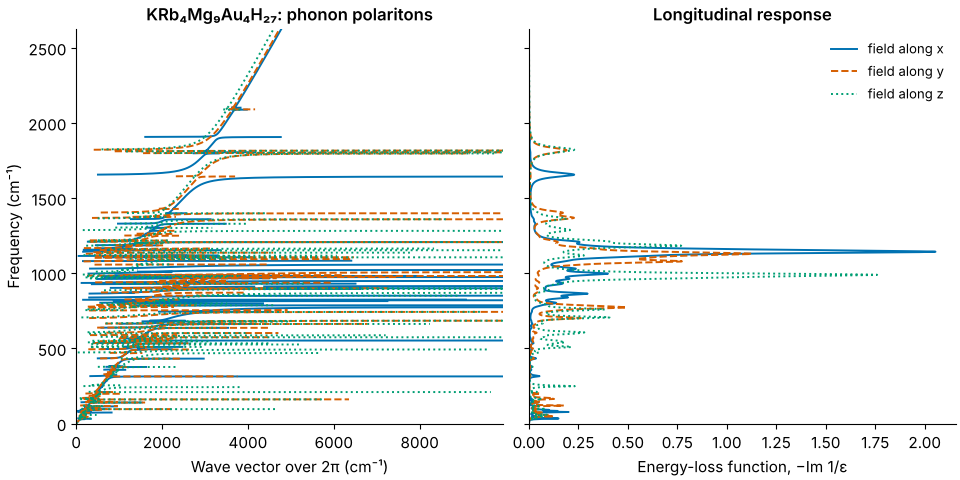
Left: the dispersion of light in ordering F1-1 (P1), without damping, for a field along each Cartesian axis. No wave travels where a curve is missing. Right: the energy-loss function with the assumed widths, which peaks at the longitudinal frequencies.

The widest ranges over which it is hyperbolic without a break, on a grid with steps of 0.44 cm⁻¹, are 1010–1083, 932–999 and 756–805 cm⁻¹.

## Ordering F1-2 (P1)

It stands for 33% of the polymorph at 300 K. Its modes are its own, so what follows isn't averaged with other orderings.

The modes are from r²SCAN+rVV10, and the response to a field from r²SCAN, in our DFT code.

Light and a polar vibration of the same frequency mix into a phonon polariton. Its wave vector is k = 2πν√ε(ν), where ε(ν) is ε∞ plus each mode's S/(ν₀² − ν²). The strengths S follow from the Born charges and the modes, and are printed in the log of the infrared spectrum.

With ε∞ of 3.621, 3.500 and 3.354 along x, y and z, and without damping, these give the following. A dash marks a negative permittivity, at which no wave travels. Only the diagonal is used, which is approximate in a crystal of this low symmetry.

| cm⁻¹ | ε xx | ε yy | ε zz | k/2π along x, y, z's fields (cm⁻¹) |
| --- | --- | --- | --- | --- |
| 35.4 | -0.04 | 8.49 | 6.71 | – 103 92 |
| 70.4 | 25.74 | 0.50 | 6.15 | 357 50 175 |
| 105.4 | 5.87 | 4.29 | 6.69 | 255 218 273 |
| 140.4 | 9.12 | -4.36 | 2.73 | 424 – 232 |
| 175.4 | 5.18 | 4.19 | 6.40 | 399 359 444 |
| 210.4 | 5.55 | 4.38 | 4.41 | 496 441 442 |
| 245.4 | 5.77 | 4.81 | -15.30 | 589 538 – |
| 280.4 | 6.01 | 5.23 | 5.70 | 687 642 669 |
| 315.4 | -25.90 | 5.22 | 6.71 | – 721 817 |
| 350.4 | 5.69 | 5.53 | 7.53 | 836 824 962 |
| 385.4 | 7.75 | 6.45 | 7.86 | 1073 979 1081 |
| 420.4 | 7.55 | 6.62 | 9.57 | 1155 1082 1301 |
| 455.4 | 6.14 | 6.20 | 14.98 | 1129 1134 1763 |
| 490.4 | 5.27 | -28.58 | -524.26 | 1126 – – |
| 525.4 | 6.92 | 6.58 | 9.01 | 1382 1347 1577 |
| 560.4 | 6.38 | 9.29 | 5.76 | 1415 1708 1345 |
| 595.4 | 7.63 | 14.91 | 53.01 | 1644 2299 4335 |
| 630.4 | 8.34 | 8.20 | 4.66 | 1820 1805 1361 |
| 665.4 | 9.66 | 14.74 | 14.08 | 2068 2555 2497 |
| 700.4 | 9.65 | -4.29 | -5.38 | 2176 – – |
| 735.4 | 13.83 | 8.87 | 5.59 | 2735 2191 1739 |
| 770.4 | 55.29 | 3.16 | 1.53 | 5728 1369 954 |
| 805.4 | 7.53 | 2.73 | 4.18 | 2211 1330 1646 |
| 840.4 | 1.05 | 4.25 | 9.04 | 862 1732 2527 |
| 875.4 | 2.28 | 3.45 | -40.01 | 1321 1625 – |
| 910.4 | 9.08 | 6.30 | -12.36 | 2743 2285 – |
| 945.4 | -4.80 | 4.98 | -2.37 | – 2111 – |
| 980.4 | -6.44 | 2.31 | -1.89 | – 1490 – |
| 1015.4 | 10.44 | -27.17 | 0.95 | 3281 – 991 |
| 1050.4 | 18.60 | -0.17 | 2.14 | 4530 – 1536 |
| 1085.4 | -9.30 | 0.18 | 3.51 | – 461 2033 |
| 1120.4 | -0.16 | -0.33 | 0.89 | – – 1055 |
| 1155.4 | 0.36 | 1.01 | -6.19 | 696 1160 – |
| 1190.4 | 1.17 | 1.87 | 1.61 | 1286 1629 1509 |
| 1225.4 | 1.39 | 1.61 | 1.14 | 1445 1555 1310 |
| 1260.4 | 1.54 | 2.04 | 2.20 | 1563 1798 1868 |
| 1295.4 | 2.44 | 2.50 | 1.93 | 2025 2048 1801 |
| 1330.4 | 4.03 | 2.96 | 5.58 | 2670 2291 3143 |
| 1365.4 | 2.50 | 12.83 | 8.50 | 2159 4891 3982 |
| 1400.4 | 2.48 | 3.50 | 1.99 | 2205 2621 1976 |
| 1435.4 | 2.61 | 2.02 | 2.08 | 2317 2040 2070 |
| 1470.4 | 2.76 | 2.39 | 2.29 | 2441 2272 2225 |
| 1505.4 | 2.92 | 2.57 | 2.43 | 2571 2414 2346 |
| 1540.4 | 3.13 | 2.70 | 2.54 | 2726 2533 2455 |
| 1575.4 | 3.58 | 2.82 | 2.64 | 2983 2645 2560 |
| 1610.4 | 9.40 | 3.02 | 2.74 | 4938 2798 2667 |
| 1645.4 | 1.76 | 2.98 | 2.83 | 2184 2840 2770 |
| 1680.4 | 2.41 | 3.10 | 2.95 | 2607 2959 2888 |
| 1715.4 | 2.63 | 3.26 | 3.12 | 2783 3095 3031 |
| 1750.4 | 2.76 | 3.54 | 3.44 | 2910 3293 3247 |
| 1785.4 | 2.88 | 4.67 | 4.74 | 3027 3857 3887 |
| 1820.4 | 2.83 | 0.58 | -0.11 | 3065 1390 – |
| 1855.4 | 2.99 | 2.31 | 2.00 | 3208 2820 2626 |
| 1890.4 | 4.16 | 2.63 | 2.37 | 3855 3064 2908 |
| 1925.4 | 2.94 | 2.77 | 2.53 | 3302 3204 3062 |
| 1960.4 | 3.01 | 2.86 | 2.63 | 3403 3313 3178 |
| 1995.4 | 3.06 | 2.92 | 2.70 | 3489 3409 3277 |
| 2030.4 | 3.09 | 2.97 | 2.75 | 3570 3497 3367 |
| 2065.4 | 3.12 | 3.01 | 2.79 | 3650 3581 3452 |
| 2100.4 | 3.12 | 3.01 | 2.82 | 3710 3647 3527 |
| 2135.4 | 3.16 | 3.06 | 2.86 | 3797 3734 3608 |
| 2170.4 | 3.18 | 3.08 | 2.88 | 3873 3811 3685 |
| 2205.4 | 3.20 | 3.11 | 2.91 | 3947 3886 3760 |
| 2240.4 | 3.22 | 3.12 | 2.93 | 4021 3960 3833 |
| 2275.4 | 3.24 | 3.14 | 2.95 | 4094 4033 3906 |
| 2310.4 | 3.25 | 3.16 | 2.96 | 4167 4106 3978 |
| 2345.4 | 3.27 | 3.17 | 2.98 | 4239 4177 4049 |
| 2380.4 | 3.28 | 3.19 | 3.00 | 4311 4249 4120 |
| 2415.4 | 3.29 | 3.20 | 3.01 | 4382 4320 4190 |
| 2450.4 | 3.30 | 3.21 | 3.02 | 4454 4390 4260 |
| 2485.4 | 3.31 | 3.22 | 3.03 | 4525 4460 4330 |
| 2520.4 | 3.32 | 3.23 | 3.05 | 4596 4530 4399 |
| 2555.4 | 3.33 | 3.24 | 3.06 | 4666 4600 4468 |
| 2590.4 | 3.34 | 3.25 | 3.07 | 4737 4669 4536 |

Where some of the whole tensor's principal values are negative and others positive the crystal is hyperbolic, and guides light on cones. These are the ranges over which the number of negative values stays the same, leaving out those narrower than 3 cm⁻¹:

| From (cm⁻¹) | To (cm⁻¹) | Signs |
| --- | --- | --- |
| 72 | 75 | one principal value negative |
| 244 | 249 | one principal value negative |
| 490 | 507 | one principal value negative |
| 515 | 518 | one principal value negative |
| 529 | 536 | one principal value negative |
| 576 | 580 | one principal value negative |
| 597 | 610 | one principal value negative |
| 672 | 677 | one principal value negative |
| 690 | 719 | one principal value negative |
| 751 | 775 | one principal value negative |
| 776 | 785 | two negative |
| 787 | 798 | two negative |
| 798 | 805 | one principal value negative |
| 808 | 811 | one principal value negative |
| 815 | 819 | one principal value negative |
| 830 | 840 | one principal value negative |
| 848 | 865 | one principal value negative |
| 872 | 887 | one principal value negative |
| 891 | 896 | one principal value negative |
| 900 | 920 | one principal value negative |
| 921 | 931 | two negative |
| 934 | 941 | one principal value negative |
| 942 | 948 | two negative |
| 948 | 951 | one principal value negative |
| 953 | 964 | one principal value negative |
| 966 | 970 | one principal value negative |
| 971 | 976 | two negative |
| 979 | 986 | two negative |
| 992 | 998 | one principal value negative |
| 1007 | 1019 | one principal value negative |
| 1020 | 1033 | two negative |
| 1033 | 1052 | one principal value negative |
| 1055 | 1060 | one principal value negative |
| 1061 | 1077 | two negative |
| 1078 | 1083 | one principal value negative |
| 1086 | 1093 | one principal value negative |
| 1100 | 1103 | one principal value negative |
| 1103 | 1109 | two negative |
| 1121 | 1124 | one principal value negative |
| 1127 | 1132 | one principal value negative |
| 1134 | 1145 | one principal value negative |
| 1153 | 1160 | one principal value negative |
| 1161 | 1171 | one principal value negative |
| 1204 | 1212 | one principal value negative |
| 1280 | 1285 | one principal value negative |
| 1368 | 1380 | one principal value negative |
| 1406 | 1411 | one principal value negative |
| 1616 | 1627 | one principal value negative |
| 1806 | 1816 | one principal value negative |
| 1817 | 1831 | one principal value negative |

A flat face binds a surface polariton near where ε rises through −1, and a small sphere resonates where it rises through −2. Taking each axis as if it were isotropic, and leaving out crossings that lie within 1 cm⁻¹ of a mode with strength along that axis:

| Axis | ε = −1 (cm⁻¹) | ε = −2 (cm⁻¹) |
| --- | --- | --- |
| x | 75, 113, 427, 785, 798, 810, 818, 839, 862, 895, 930, 947, 967, 987, 994, 1031, 1055, 1077, 1101, 1106, 1110, 1114, 1119, 1127, 1137, 1624 | 75, 784, 797, 810, 817, 838, 860, 895, 930, 947, 966, 986, 992, 1029, 1055, 1075, 1092, 1095, 1099, 1104, 1126, 1135, 1622 |
| y | 49, 70, 92, 491, 571, 598, 674, 705, 767, 773, 778, 873, 901, 934, 980, 1050, 1073, 1096, 1098, 1105, 1206, 1373, 1409, 1814 | 49, 70, 491, 571, 598, 674, 703, 765, 773, 777, 901, 934, 980, 1048, 1065, 1095, 1105, 1111, 1205, 1408, 1813 |
| z | 249, 470, 506, 517, 535, 579, 609, 676, 708, 762, 788, 884, 892, 958, 968, 982, 1107, 1135, 1158, 1165, 1208, 1283, 1372, 1815, 1818 | 248, 470, 505, 517, 534, 579, 607, 676, 706, 760, 884, 892, 948, 966, 980, 1107, 1111, 1157, 1163, 1207, 1282, 1813 |

With a break of under 0.5 cm⁻¹ taken as none, the widest band in which ε is under −1 is 1060.6–1077.1 cm⁻¹ along x, 1006.6–1049.8 cm⁻¹ along y and 899.5–930.9 cm⁻¹ along z. Such a band can end within 1 cm⁻¹ of a mode, and so at a crossing that the table leaves out.

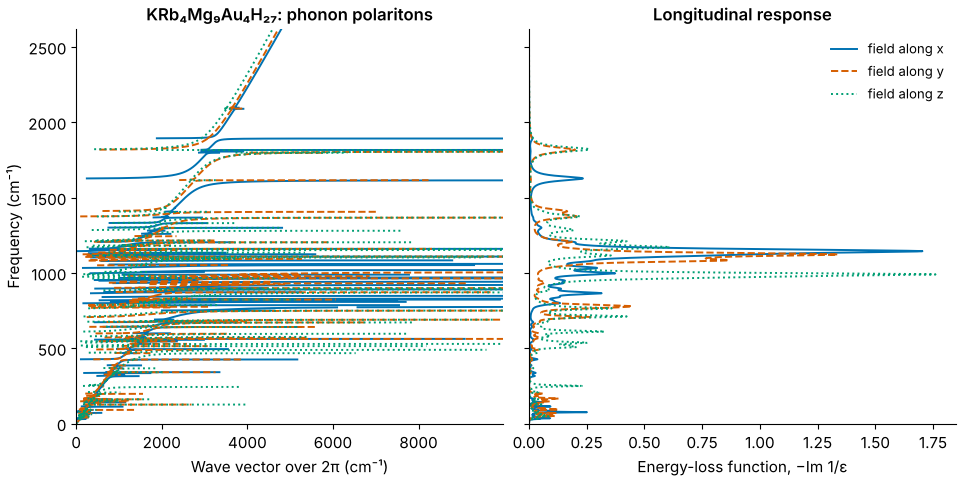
Left: the dispersion of light in ordering F1-2 (P1), without damping, for a field along each Cartesian axis. No wave travels where a curve is missing. Right: the energy-loss function with the assumed widths, which peaks at the longitudinal frequencies.

The widest ranges over which it is hyperbolic without a break, on a grid with steps of 0.44 cm⁻¹, are 1007–1109, 900–998 and 751–805 cm⁻¹.
